# The orderings of Y2Si3Se3F30 on framework F1

The nominal charges in Y2Si3Se3F30 are Y +3, Si +4, Se +4 and F -1. This lists ways in which its elements can be arranged on one framework, each relaxed, atoms and cell together. These energies come from a learned interatomic potential, not from DFT, and are for static structures at zero pressure.

Framework F1 was taken from state S1. In its cell of 38 atoms, Si and Se share sites, which gives 20 arrangements. With the shared sites taken as alike it has space group P1, and 1 symmetry operations map the cell on itself. Symmetry leaves 20 distinct ones, and all were relaxed. In 2 the atoms left the framework as they relaxed.

The mean cell, in Å and degrees: a 6.445, b 7.786, c 11.980, α 84.6, β 83.8, γ 79.4
Its other atoms, in fractional coordinates:
Y 0.446 0.187 0.968
Y 0.021 0.529 0.050
F 0.539 0.084 0.592
F 0.079 0.954 0.742
F 0.549 0.385 0.630
F 0.822 0.645 0.885
F 0.889 0.471 0.454
F 0.373 0.974 0.333
F 0.282 0.824 0.594
F 0.461 0.171 0.773
F 0.798 0.128 0.941
F 0.962 0.012 0.222
F 0.500 0.717 0.795
F 0.889 0.272 0.102
F 0.525 0.677 0.358
F 0.140 0.763 0.391
F 0.273 0.320 0.545
F 0.293 0.691 0.210
F 0.893 0.820 0.627
F 0.150 0.583 0.687
F 0.304 0.355 0.102
F 0.690 0.308 0.346
F 0.955 0.469 0.255
F 0.992 0.173 0.435
F 0.542 0.892 0.939
F 0.917 0.810 0.088
F 0.161 0.359 0.913
F 0.566 0.445 0.904
F 0.642 0.069 0.129
F 0.205 0.042 0.052
F 0.667 0.593 0.071
F 0.266 0.679 0.964
The shared sites:
1 0.332 0.800 0.307
2 0.911 0.046 0.086
3 0.551 0.667 0.927
4 0.106 0.784 0.689
5 0.391 0.249 0.646
6 0.920 0.331 0.363

Each line gives the elements on the shared sites in that order, the space group before relaxing if it isn't P1, the number of arrangements that symmetry makes the same as this one, the relaxed volume in Å³/atom, and the energy in meV per atom above the lowest state of Y2Si3Se3F30 that the search found. 

Si Se Si Se Se Si, ×1, 15.64, +50.6
Se Si Se Si Si Se, ×1, 15.37, +48.7
Se Si Se Se Si Si, ×1, 15.34, +55.3
Se Si Se Si Se Si, ×1, 15.63, +44.7
Si Si Si Se Se Se, ×1, 14.51, 0.0
Si Se Si Si Se Se, ×1, 14.71, +47.4
Si Se Si Se Si Se, ×1, 15.31, +57.6
Se Se Se Si Si Si, ×1, 16.37, +74.1, left the framework
Se Si Si Se Si Se, ×1, 14.63, +16.9
Si Si Se Se Se Si, ×1, 15.23, +48.9
Se Si Si Si Se Se, ×1, 14.35, +7.7
Si Se Se Si Se Si, ×1, 15.99, +73.8
Se Se Si Si Si Se, ×1, 15.84, +54.9
Si Se Se Se Si Si, ×1, 15.80, +83.2
Si Se Se Si Si Se, ×1, 16.43, +71.1
Se Se Si Se Si Si, ×1, 15.87, +59.3, left the framework
Se Se Si Si Se Si, ×1, 15.50, +57.5
Se Si Si Se Se Si, ×1, 14.69, +7.5
Si Si Se Si Se Se, ×1, 15.17, +42.8
Si Si Se Se Si Se, ×1, 15.07, +54.8

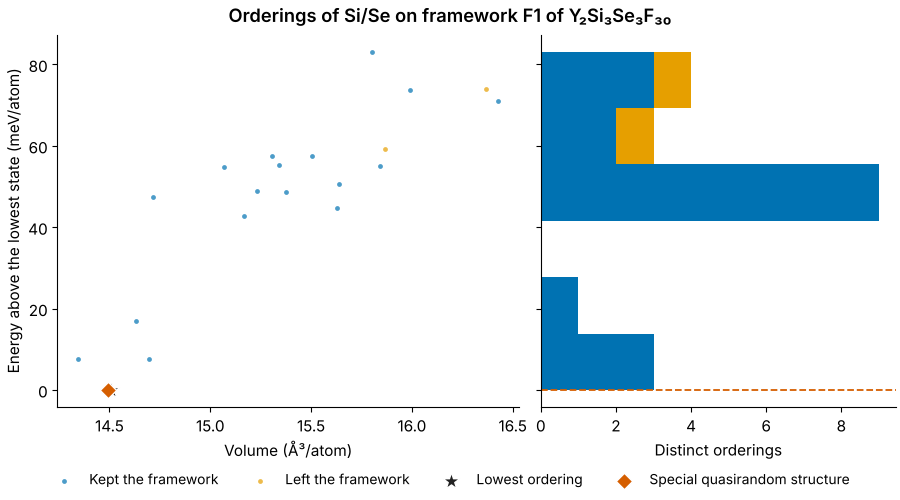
The 20 distinct orderings of Si/Se in the 38-atom cell of framework F1 lie from 0.0 to +83.2 meV/atom once relaxed. The special quasirandom structure lies at 0.0. The mean over all arrangements is +47.8. In 2 the atoms left the framework.
